# Raman spectrum: Ta4Se3O19, polymorph S1

The nominal charges in Ta4Se3O19 are Ta +5, Se +6 and O -2.

## The Raman tensors

A vibration scatters light if it changes the polarisability. The modes are from r²SCAN+rVV10. Each allowed mode was frozen in, by 0.03 Å for the atom that moves most and in both senses, and ε∞ was calculated for both in HSE06, in our DFT code, on a mesh of 3×3×2 k-points. The slope of the polarisability is V/4π times that of ε∞, and was averaged over the symmetry. This took the place of third-order perturbation theory, which was used only without spin.

The log of the vibrations tells of the spins.

Our DFT code returned these values of ε∞, as xx, yy, zz, yz, xz and xy, with the normal coordinate Q in Å √amu:

| cm⁻¹ | Symmetry | Q | At +Q | At −Q |
| --- | --- | --- | --- | --- |
| 55.4 | A | 0.3990 | 3.693907 3.765648 3.856261 -0.134193 -0.080015 0.064451 | 3.693525 3.766902 3.855936 -0.136466 -0.079656 0.064988 |
| 68.0 | A | 0.1842 | 3.693500 3.764970 3.856939 -0.135120 -0.081087 0.063754 | 3.693074 3.767098 3.854894 -0.135237 -0.078616 0.065570 |
| 68.8 | A | 0.7196 | 3.694474 3.771070 3.857639 -0.135099 -0.078197 0.059554 | 3.692187 3.760440 3.854373 -0.135507 -0.081255 0.070369 |
| 80.9 | A | 0.5019 | 3.694102 3.771246 3.861034 -0.134234 -0.082366 0.064268 | 3.692662 3.760554 3.851158 -0.136436 -0.077355 0.065333 |
| 88.2 | A | 0.2715 | 3.690644 3.767817 3.856238 -0.135009 -0.080836 0.065829 | 3.696092 3.764331 3.855778 -0.135545 -0.078745 0.063539 |
| 96.1 | A | 0.4045 | 3.693084 3.764363 3.854078 -0.134676 -0.080792 0.061675 | 3.693346 3.767494 3.857740 -0.135776 -0.078874 0.067890 |
| 109.7 | A | 0.2184 | 3.692721 3.765342 3.856414 -0.135691 -0.079645 0.064928 | 3.693788 3.766569 3.855342 -0.134769 -0.079899 0.064491 |
| 113.9 | A | 0.4744 | 3.688656 3.763397 3.855884 -0.134526 -0.074002 0.060395 | 3.698760 3.769241 3.856327 -0.136075 -0.085591 0.068991 |
| 117.0 | A | 0.3338 | 3.696984 3.763468 3.855613 -0.136918 -0.079554 0.063574 | 3.690190 3.769341 3.856651 -0.133415 -0.080197 0.065653 |
| 127.3 | A | 0.4008 | 3.691711 3.764148 3.854840 -0.136573 -0.079406 0.065558 | 3.694718 3.767821 3.856894 -0.133897 -0.080082 0.063776 |
| 135.6 | A | 0.2232 | 3.696626 3.764517 3.856523 -0.133924 -0.078721 0.063977 | 3.690005 3.767529 3.855165 -0.136622 -0.080865 0.065357 |
| 140.9 | A | 0.3522 | 3.691667 3.757619 3.855759 -0.133293 -0.082905 0.062474 | 3.695101 3.774564 3.856450 -0.136989 -0.076975 0.067007 |
| 145.1 | A | 0.2022 | 3.697196 3.766640 3.859371 -0.133663 -0.080852 0.064564 | 3.689691 3.765678 3.852572 -0.136626 -0.078849 0.064702 |
| 152.9 | A | 0.2493 | 3.694423 3.766081 3.854608 -0.137561 -0.080160 0.064345 | 3.692215 3.765926 3.857118 -0.132930 -0.079491 0.064980 |
| 154.6 | A | 0.4367 | 3.693295 3.769306 3.850471 -0.134325 -0.079425 0.063448 | 3.693941 3.763084 3.862178 -0.136332 -0.080227 0.066042 |
| 157.6 | A | 0.2040 | 3.694087 3.766963 3.856693 -0.135770 -0.081252 0.064005 | 3.692633 3.765188 3.855249 -0.134606 -0.078480 0.065281 |
| 164.6 | A | 0.3569 | 3.691868 3.766699 3.856361 -0.134802 -0.077986 0.064975 | 3.695024 3.765494 3.855517 -0.135769 -0.081648 0.064466 |
| 167.9 | A | 0.3383 | 3.691112 3.768537 3.858204 -0.140026 -0.082868 0.065842 | 3.695928 3.764058 3.854407 -0.130705 -0.076694 0.063598 |
| 174.6 | A | 0.2638 | 3.691855 3.764474 3.854662 -0.133594 -0.076494 0.067757 | 3.694969 3.767877 3.857505 -0.136846 -0.083165 0.061566 |
| 180.2 | A | 0.3671 | 3.698665 3.767661 3.858363 -0.135826 -0.078881 0.063369 | 3.687857 3.764126 3.853722 -0.134503 -0.080760 0.066210 |
| 192.8 | A | 0.5093 | 3.696814 3.757733 3.855248 -0.137508 -0.083105 0.067787 | 3.690647 3.774571 3.856984 -0.133066 -0.076494 0.061793 |
| 194.1 | A | 0.2093 | 3.693370 3.766068 3.856201 -0.134151 -0.080401 0.063201 | 3.693468 3.766107 3.855930 -0.136421 -0.079113 0.066192 |
| 201.6 | A | 0.2887 | 3.691348 3.765189 3.852678 -0.136065 -0.078617 0.062381 | 3.695560 3.766986 3.859272 -0.134217 -0.080992 0.066986 |
| 204.5 | A | 0.3817 | 3.701659 3.768137 3.852750 -0.137382 -0.074005 0.064203 | 3.685340 3.763983 3.859516 -0.132986 -0.085474 0.065135 |
| 212.0 | A | 0.2482 | 3.692831 3.765986 3.856690 -0.132249 -0.075603 0.063311 | 3.693642 3.766286 3.855432 -0.138384 -0.083924 0.066062 |
| 221.2 | A | 0.2567 | 3.691231 3.767237 3.857974 -0.136466 -0.080522 0.063975 | 3.695783 3.764963 3.854309 -0.134048 -0.079042 0.065403 |
| 222.8 | A | 0.2705 | 3.697936 3.763769 3.853797 -0.134276 -0.078705 0.065834 | 3.689139 3.768634 3.858290 -0.136170 -0.081009 0.063645 |
| 231.3 | A | 0.2842 | 3.694231 3.773070 3.853658 -0.137423 -0.079477 0.063633 | 3.692839 3.759291 3.858487 -0.133050 -0.080224 0.065831 |
| 240.5 | A | 0.2367 | 3.690720 3.761568 3.855958 -0.132787 -0.079731 0.063507 | 3.696087 3.770616 3.856158 -0.137675 -0.079944 0.065993 |
| 255.4 | A | 0.3348 | 3.699034 3.765184 3.854837 -0.136541 -0.080683 0.067832 | 3.688774 3.767581 3.857631 -0.134049 -0.079107 0.061684 |
| 262.2 | A | 0.3198 | 3.702872 3.769941 3.858818 -0.131677 -0.077016 0.062059 | 3.684420 3.762449 3.852607 -0.138724 -0.082761 0.067322 |
| 267.7 | A | 0.2211 | 3.698838 3.766007 3.857364 -0.135444 -0.080086 0.064584 | 3.687915 3.766258 3.854190 -0.134879 -0.079256 0.064764 |
| 275.7 | A | 0.3223 | 3.687790 3.762271 3.859360 -0.136757 -0.081212 0.065474 | 3.699297 3.770342 3.853144 -0.133893 -0.078383 0.064257 |
| 293.2 | A | 0.2420 | 3.692352 3.763213 3.863381 -0.134202 -0.082223 0.067599 | 3.694634 3.769473 3.848932 -0.136254 -0.077379 0.061894 |
| 297.0 | A | 0.3184 | 3.697663 3.764771 3.860019 -0.136245 -0.080139 0.063216 | 3.690094 3.768526 3.852571 -0.134323 -0.079644 0.066254 |
| 298.8 | A | 0.2767 | 3.693342 3.768081 3.853110 -0.135328 -0.080767 0.063674 | 3.693508 3.763899 3.859061 -0.135320 -0.078806 0.065976 |
| 313.8 | A | 0.2834 | 3.692082 3.765856 3.853959 -0.134228 -0.082224 0.063523 | 3.695805 3.766826 3.858732 -0.136309 -0.077350 0.066033 |
| 321.6 | A | 0.3224 | 3.691954 3.765301 3.855615 -0.136312 -0.079481 0.065761 | 3.695845 3.767507 3.856945 -0.134211 -0.080230 0.063725 |
| 323.4 | A | 0.2788 | 3.686277 3.774906 3.855455 -0.133246 -0.080626 0.063896 | 3.701414 3.757767 3.857335 -0.137428 -0.079052 0.065494 |
| 331.9 | A | 0.2714 | 3.690163 3.761339 3.852332 -0.134737 -0.074521 0.062423 | 3.697586 3.771585 3.860364 -0.135931 -0.085169 0.067018 |
| 337.5 | A | 0.3031 | 3.687844 3.768031 3.847729 -0.134771 -0.076599 0.062613 | 3.699654 3.765373 3.865133 -0.135860 -0.083205 0.066823 |
| 346.6 | A | 0.2732 | 3.698204 3.763501 3.851719 -0.133497 -0.077214 0.064600 | 3.689566 3.769100 3.860780 -0.137200 -0.082274 0.064935 |
| 352.7 | A | 0.2649 | 3.701009 3.763610 3.856790 -0.136810 -0.081972 0.064536 | 3.686476 3.769109 3.855721 -0.133580 -0.077714 0.064940 |
| 356.8 | A | 0.3521 | 3.687227 3.766341 3.853278 -0.133985 -0.078565 0.062802 | 3.701006 3.766812 3.859930 -0.136646 -0.081417 0.066586 |
| 373.1 | A | 0.2537 | 3.690332 3.768563 3.853048 -0.134666 -0.082146 0.062923 | 3.697374 3.764628 3.859883 -0.135835 -0.077288 0.066492 |
| 388.8 | A | 0.2141 | 3.696682 3.759108 3.854518 -0.135830 -0.079871 0.060894 | 3.690719 3.773577 3.857778 -0.134819 -0.079815 0.068431 |
| 398.8 | A | 0.3014 | 3.691886 3.771190 3.860455 -0.132538 -0.080842 0.069030 | 3.696460 3.762380 3.852484 -0.137840 -0.078828 0.060757 |
| 409.0 | A | 0.2612 | 3.694643 3.764334 3.856623 -0.135039 -0.082884 0.064531 | 3.693257 3.768695 3.856182 -0.135571 -0.076815 0.065029 |
| 416.7 | A | 0.1695 | 3.686927 3.763337 3.853213 -0.134880 -0.078735 0.064647 | 3.700145 3.768885 3.858736 -0.135589 -0.080802 0.064757 |
| 428.8 | A | 0.1797 | 3.696362 3.759370 3.854543 -0.135480 -0.080250 0.063847 | 3.690341 3.772857 3.857687 -0.135139 -0.079409 0.065755 |
| 429.9 | A | 0.2203 | 3.689663 3.765531 3.851900 -0.134911 -0.075707 0.063529 | 3.697845 3.767009 3.860792 -0.135765 -0.084097 0.065833 |
| 446.3 | A | 0.3064 | 3.684259 3.761727 3.861088 -0.134621 -0.080302 0.063110 | 3.704469 3.771747 3.852544 -0.136279 -0.079410 0.066635 |
| 465.8 | A | 0.2382 | 3.699422 3.771201 3.864961 -0.134008 -0.075527 0.062447 | 3.687812 3.761673 3.847995 -0.136771 -0.084283 0.067267 |
| 468.2 | A | 0.2526 | 3.695653 3.767759 3.852834 -0.140762 -0.076569 0.063295 | 3.692113 3.765573 3.860463 -0.129981 -0.082844 0.066273 |
| 483.1 | A | 0.2675 | 3.694337 3.760625 3.855555 -0.131568 -0.078004 0.060677 | 3.694050 3.772966 3.857979 -0.139590 -0.081852 0.069307 |
| 490.8 | A | 0.2199 | 3.700813 3.771883 3.858100 -0.133380 -0.079134 0.067113 | 3.686396 3.760774 3.854491 -0.137273 -0.080596 0.062720 |
| 492.8 | A | 0.2377 | 3.701559 3.782226 3.872645 -0.133861 -0.081823 0.061309 | 3.685633 3.749341 3.839602 -0.136652 -0.077553 0.069245 |
| 549.4 | A | 0.1895 | 3.698116 3.771502 3.854291 -0.135134 -0.078912 0.065078 | 3.683469 3.751509 3.855231 -0.135245 -0.080510 0.068190 |
| 609.8 | A | 0.2547 | 3.691632 3.766403 3.850917 -0.148210 -0.079632 0.064412 | 3.686207 3.758787 3.849540 -0.121563 -0.078531 0.061173 |
| 613.5 | A | 0.2373 | 3.686787 3.751433 3.835613 -0.142711 -0.081238 0.060010 | 3.694193 3.775751 3.865829 -0.127748 -0.076469 0.067692 |
| 639.0 | A | 0.2272 | 3.705487 3.765591 3.864931 -0.134755 -0.076148 0.063089 | 3.673846 3.759200 3.840340 -0.136130 -0.084485 0.065373 |
| 664.9 | A | 0.1962 | 3.679828 3.759221 3.841021 -0.146557 -0.078958 0.062773 | 3.704946 3.770074 3.867785 -0.124608 -0.080448 0.066473 |
| 690.4 | A | 0.2661 | 3.697016 3.755382 3.861353 -0.119471 -0.089980 0.069273 | 3.687268 3.775522 3.849710 -0.151669 -0.071368 0.060073 |
| 717.1 | A | 0.1879 | 3.702274 3.756848 3.838549 -0.134034 -0.080993 0.067527 | 3.683576 3.774553 3.872422 -0.136912 -0.078878 0.062029 |
| 738.7 | A | 0.2534 | 3.689534 3.768343 3.861563 -0.140400 -0.089942 0.078072 | 3.695807 3.762310 3.851440 -0.130011 -0.070126 0.051824 |
| 819.6 | A | 0.1939 | 3.710298 3.771375 3.846290 -0.125994 -0.083002 0.071323 | 3.676617 3.760905 3.865442 -0.144835 -0.076310 0.058018 |
| 838.0 | A | 0.1926 | 3.708480 3.755922 3.854597 -0.138835 -0.074353 0.059023 | 3.679787 3.776690 3.857036 -0.131585 -0.084910 0.070315 |
| 857.8 | A | 0.1869 | 3.680990 3.751356 3.863701 -0.127830 -0.086963 0.057501 | 3.706386 3.783161 3.848579 -0.142743 -0.072704 0.072606 |
| 878.1 | A | 0.2265 | 3.697037 3.766646 3.850552 -0.136050 -0.076464 0.056078 | 3.692242 3.768147 3.864746 -0.135680 -0.083642 0.073855 |
| 901.5 | A | 0.2172 | 3.684240 3.747287 3.833436 -0.141666 -0.076543 0.059435 | 3.705966 3.788762 3.881593 -0.128007 -0.083058 0.070268 |
| 914.2 | A | 0.2135 | 3.712104 3.779830 3.879232 -0.142855 -0.082196 0.061668 | 3.677689 3.754813 3.836369 -0.128741 -0.077565 0.067280 |
| 973.5 | A | 0.2536 | 3.691515 3.756354 3.850662 -0.134120 -0.083224 0.068320 | 3.700077 3.779775 3.867545 -0.137471 -0.076976 0.061464 |
| 977.5 | A | 0.2619 | 3.698872 3.767050 3.864706 -0.137548 -0.076982 0.058032 | 3.691579 3.771219 3.851098 -0.132926 -0.082238 0.070191 |
| 993.6 | A | 0.1886 | 3.697199 3.768731 3.864627 -0.130830 -0.082010 0.061451 | 3.690894 3.765171 3.850240 -0.139316 -0.077843 0.068067 |
| 1589.0 | A | 0.1693 | 3.710237 3.778460 3.862991 -0.135898 -0.079142 0.070756 | 3.680317 3.757154 3.850885 -0.134901 -0.080037 0.059728 |

The mean of a mode's two senses misses the relaxed cell's ε∞ by up to 0.023, mostly because these runs sample the k-points differently. What the two senses share cancels in their difference.

So the Raman tensors, in Å²/√amu, are as follows, with one for each partner of a degenerate mode.

| cm⁻¹ | Symmetry | xx | yy | zz | yz | xz | xy |
| --- | --- | --- | --- | --- | --- | --- | --- |
| 55.4 | A | 0.014 | -0.044 | 0.011 | 0.080 | -0.013 | -0.019 |
| 68.0 | A | 0.033 | -0.163 | 0.157 | 0.009 | -0.189 | -0.139 |
| 68.8 | A | 0.045 | 0.209 | 0.064 | 0.008 | 0.060 | -0.212 |
| 80.9 | A | 0.040 | 0.301 | 0.278 | 0.062 | -0.141 | -0.030 |
| 88.2 | A | -0.283 | 0.181 | 0.024 | 0.028 | -0.109 | 0.119 |
| 96.1 | A | -0.009 | -0.109 | -0.128 | 0.038 | -0.067 | -0.217 |
| 109.7 | A | -0.069 | -0.079 | 0.069 | -0.060 | 0.016 | 0.028 |
| 113.9 | A | -0.301 | -0.174 | -0.013 | 0.046 | 0.345 | -0.256 |
| 117.0 | A | 0.287 | -0.248 | -0.044 | -0.148 | 0.027 | -0.088 |
| 127.3 | A | -0.106 | -0.129 | -0.072 | -0.094 | 0.024 | 0.063 |
| 135.6 | A | 0.419 | -0.190 | 0.086 | 0.171 | 0.136 | -0.087 |
| 140.9 | A | -0.138 | -0.679 | -0.028 | 0.148 | -0.238 | -0.182 |
| 145.1 | A | 0.524 | 0.067 | 0.475 | 0.207 | -0.140 | -0.010 |
| 152.9 | A | 0.125 | 0.009 | -0.142 | -0.262 | -0.038 | -0.036 |
| 154.6 | A | -0.021 | 0.201 | -0.378 | 0.065 | 0.026 | -0.084 |
| 157.6 | A | 0.101 | 0.123 | 0.100 | -0.080 | -0.192 | -0.088 |
| 164.6 | A | -0.125 | 0.048 | 0.033 | 0.038 | 0.145 | 0.020 |
| 167.9 | A | -0.201 | 0.187 | 0.158 | -0.389 | -0.258 | 0.094 |
| 174.6 | A | -0.167 | -0.182 | -0.152 | 0.174 | 0.357 | 0.331 |
| 180.2 | A | 0.416 | 0.136 | 0.178 | -0.051 | 0.072 | -0.109 |
| 192.8 | A | 0.171 | -0.467 | -0.048 | -0.123 | -0.183 | 0.166 |
| 194.1 | A | -0.007 | -0.003 | 0.018 | 0.153 | -0.087 | -0.202 |
| 201.6 | A | -0.206 | -0.088 | -0.322 | -0.090 | 0.116 | -0.225 |
| 204.5 | A | 0.603 | 0.154 | -0.250 | -0.163 | 0.424 | -0.034 |
| 212.0 | A | -0.046 | -0.017 | 0.072 | 0.349 | 0.473 | -0.156 |
| 221.2 | A | -0.250 | 0.125 | 0.202 | -0.133 | -0.081 | -0.079 |
| 222.8 | A | 0.459 | -0.254 | -0.234 | 0.099 | 0.120 | 0.114 |
| 231.3 | A | 0.069 | 0.684 | -0.240 | -0.217 | 0.037 | -0.109 |
| 240.5 | A | -0.320 | -0.539 | -0.012 | 0.291 | 0.013 | -0.148 |
| 255.4 | A | 0.433 | -0.101 | -0.118 | -0.105 | -0.066 | 0.259 |
| 262.2 | A | 0.814 | 0.331 | 0.274 | 0.311 | 0.254 | -0.232 |
| 267.7 | A | 0.697 | -0.016 | 0.203 | -0.036 | -0.053 | -0.011 |
| 275.7 | A | -0.504 | -0.353 | 0.272 | -0.125 | -0.124 | 0.053 |
| 293.2 | A | -0.133 | -0.365 | 0.843 | 0.120 | -0.282 | 0.333 |
| 297.0 | A | 0.336 | -0.166 | 0.330 | -0.085 | -0.022 | -0.135 |
| 298.8 | A | -0.008 | 0.213 | -0.304 | 0.000 | -0.100 | -0.117 |
| 313.8 | A | -0.185 | -0.048 | -0.238 | 0.104 | -0.243 | -0.125 |
| 321.6 | A | -0.170 | -0.097 | -0.058 | -0.092 | 0.033 | 0.089 |
| 323.4 | A | -0.766 | 0.868 | -0.095 | 0.212 | -0.080 | -0.081 |
| 331.9 | A | -0.386 | -0.533 | -0.418 | 0.062 | 0.554 | -0.239 |
| 337.5 | A | -0.550 | 0.124 | -0.811 | 0.051 | 0.308 | -0.196 |
| 346.6 | A | 0.446 | -0.289 | -0.468 | 0.191 | 0.261 | -0.017 |
| 352.7 | A | 0.774 | -0.293 | 0.057 | -0.172 | -0.227 | -0.022 |
| 356.8 | A | -0.552 | -0.019 | -0.267 | 0.107 | 0.114 | -0.152 |
| 373.1 | A | -0.392 | 0.219 | -0.380 | 0.065 | -0.270 | -0.199 |
| 388.8 | A | 0.393 | -0.954 | -0.215 | -0.067 | -0.004 | -0.497 |
| 398.8 | A | -0.214 | 0.413 | 0.373 | 0.248 | -0.094 | 0.387 |
| 409.0 | A | 0.075 | -0.236 | 0.024 | 0.029 | -0.328 | -0.027 |
| 416.7 | A | -1.101 | -0.462 | -0.460 | 0.059 | 0.172 | -0.009 |
| 428.8 | A | 0.473 | -1.059 | -0.247 | -0.027 | -0.066 | -0.150 |
| 429.9 | A | -0.524 | -0.095 | -0.570 | 0.055 | 0.538 | -0.148 |
| 446.3 | A | -0.931 | -0.462 | 0.394 | 0.076 | -0.041 | -0.162 |
| 465.8 | A | 0.688 | 0.565 | 1.006 | 0.164 | 0.519 | -0.286 |
| 468.2 | A | 0.198 | 0.122 | -0.426 | -0.603 | 0.351 | -0.166 |
| 483.1 | A | 0.015 | -0.651 | -0.128 | 0.423 | 0.203 | -0.455 |
| 490.8 | A | 0.925 | 0.713 | 0.232 | 0.250 | 0.094 | 0.282 |
| 492.8 | A | 0.946 | 1.953 | 1.962 | 0.166 | -0.254 | -0.471 |
| 549.4 | A | 1.091 | 1.490 | -0.070 | 0.008 | 0.119 | -0.232 |
| 609.8 | A | 0.301 | 0.422 | 0.076 | -1.477 | -0.061 | 0.179 |
| 613.5 | A | -0.440 | -1.446 | -1.797 | -0.890 | -0.284 | -0.457 |
| 639.0 | A | 1.965 | 0.397 | 1.528 | 0.085 | 0.518 | -0.142 |
| 664.9 | A | -1.807 | -0.781 | -1.925 | -1.579 | 0.107 | -0.266 |
| 690.4 | A | 0.517 | -1.068 | 0.618 | 1.708 | -0.987 | 0.488 |
| 717.1 | A | 1.404 | -1.330 | -2.544 | 0.216 | -0.159 | 0.413 |
| 738.7 | A | -0.349 | 0.336 | 0.564 | -0.579 | -1.104 | 1.462 |
| 819.6 | A | 2.452 | 0.762 | -1.394 | 1.372 | -0.487 | 0.969 |
| 838.0 | A | 2.103 | -1.522 | -0.179 | -0.531 | 0.774 | -0.828 |
| 857.8 | A | -1.918 | -2.402 | 1.142 | 1.126 | -1.077 | -1.141 |
| 878.1 | A | 0.299 | -0.094 | -0.885 | -0.023 | 0.447 | -1.108 |
| 901.5 | A | -1.412 | -2.695 | -3.129 | -0.888 | 0.423 | -0.704 |
| 914.2 | A | 2.275 | 1.654 | 2.833 | -0.933 | -0.306 | -0.371 |
| 973.5 | A | -0.476 | -1.303 | -0.940 | 0.186 | -0.348 | 0.382 |
| 977.5 | A | 0.393 | -0.225 | 0.733 | -0.249 | 0.283 | -0.655 |
| 993.6 | A | 0.472 | 0.266 | 1.077 | 0.635 | -0.312 | -0.495 |
| 1589.0 | A | 2.494 | 1.776 | 1.009 | -0.083 | 0.075 | 0.919 |

## The lines of a powder

A powder sees only a tensor's mean a and its anisotropy γ, summed in squares over any partners. The activity, here for each primitive cell, is 45a² + 7γ², and the depolarisation ratio is 3γ²/(45a² + 4γ²), which is 0.75 unless the mode keeps the whole symmetry. For the strongest line, at 914 cm⁻¹ (A), a² = 5.0810 and γ² = 4.3502 Å⁴/amu, so 45a² + 7γ² = 259.10. A line's area is the activity times (ν₀ − ν)⁴ (n + 1)/ν, where ν₀ is the laser's 18,797 cm⁻¹ and n is the mode's occupation, here 0.013 at 300 K. These modes include polar ones. Light that is sent straight back makes a wave along its own path, whose field mixes those modes and moves some of their scattering to other frequencies. So the waves were found for 300 directions, and each one's scattering was shared among the modes that it is made of, with a weight of 1/(1 + (Δ/15 cm⁻¹)⁴) for its distance Δ from each. That usually lowers a polar line's activity, and mixing can raise it. The depolarisation ratios are those of the plain tensors. For this line the activity that is seen becomes 217.99. As the share of the light that is sent straight back, this line's is 40.6 × 10⁻⁹ per cm and steradian.

| cm⁻¹ | Symmetry | a² | γ² | Activity (Å⁴/amu) | Activity seen | Depolarisation | Area (strongest = 100) | Kinetic energy and motion |
| --- | --- | --- | --- | --- | --- | --- | --- | --- |
| 55.4 | A | 0 | 0.0242 | 0.171 | 0.206 | 0.74 | 8.0 | O 53%, Ta 28%, Se 19% |
| 68.0 | A | 0.0001 | 0.244 | 1.71 | 1.79 | 0.75 | 47.2 | O 87%; shifts O₂ groups |
| 68.8 | A | 0.0112 | 0.170 | 1.69 | 1.54 | 0.43 | 39.8 | Ta 56%, O 23%, Se 21% |
| 80.9 | A | 0.0426 | 0.136 | 2.87 | 2.69 | 0.17 | 51.4 | Ta 49%, O 27%, Se 24% |
| 88.2 | A | 0.0007 | 0.248 | 1.76 | 1.71 | 0.73 | 27.9 | O 48%, Se 38% |
| 96.1 | A | 0.0067 | 0.171 | 1.50 | 1.58 | 0.52 | 22.0 | O 35%, Se 34%, Ta 31% |
| 109.7 | A | 0.0007 | 0.0345 | 0.273 | 0.703 | 0.61 | 7.7 | O 59%, Ta 21%, Se 20% |
| 113.9 | A | 0.0264 | 0.621 | 5.54 | 4.35 | 0.51 | 44.8 | O 47%, Ta 35%, Se 18% |
| 117.0 | A | 0 | 0.310 | 2.17 | 2.67 | 0.75 | 26.2 | O 68%, Ta 21% |
| 127.3 | A | 0.0105 | 0.0426 | 0.772 | 0.679 | 0.20 | 5.8 | Ta 48%, O 34%, Se 19% |
| 135.6 | A | 0.0110 | 0.444 | 3.60 | 3.32 | 0.59 | 25.1 | O 59%, Ta 32% |
| 140.9 | A | 0.0792 | 0.699 | 8.46 | 6.55 | 0.33 | 46.4 | O 56%, Ta 30% |
| 145.1 | A | 0.126 | 0.376 | 8.31 | 7.59 | 0.16 | 51.1 | O 58%, Ta 33% |
| 152.9 | A | 0 | 0.268 | 1.88 | 2.69 | 0.75 | 16.6 | O 57%, Ta 37% |
| 154.6 | A | 0.0044 | 0.292 | 2.24 | 2.19 | 0.64 | 13.2 | O 50%, Ta 37% |
| 157.6 | A | 0.0116 | 0.153 | 1.60 | 1.59 | 0.41 | 9.3 | O 70%, Se 15% |
| 164.6 | A | 0.0002 | 0.0960 | 0.681 | 2.16 | 0.73 | 11.8 | O 57%, Se 26%, Ta 17% |
| 167.9 | A | 0.0023 | 0.819 | 5.84 | 5.14 | 0.73 | 27.0 | O 71%, Ta 23% |
| 174.6 | A | 0.0279 | 0.803 | 6.87 | 6.02 | 0.54 | 29.6 | O 62%, Ta 22%, Se 16% |
| 180.2 | A | 0.0592 | 0.127 | 3.56 | 3.73 | 0.12 | 17.4 | O 60%, Ta 32% |
| 192.8 | A | 0.0131 | 0.544 | 4.40 | 3.41 | 0.59 | 14.2 | O 47%, Se 30%, Ta 24% |
| 194.1 | A | 0 | 0.216 | 1.51 | 2.09 | 0.75 | 8.6 | O 65%, Se 18%, Ta 17% |
| 201.6 | A | 0.0422 | 0.258 | 3.71 | 5.17 | 0.26 | 20.0 | O 60%, Ta 28% |
| 204.5 | A | 0.0285 | 1.17 | 9.47 | 7.17 | 0.59 | 27.1 | O 50%, Ta 39% |
| 212.0 | A | 0 | 1.12 | 7.85 | 7.22 | 0.75 | 25.8 | O 72%, Ta 20% |
| 221.2 | A | 0.0006 | 0.267 | 1.90 | 2.50 | 0.73 | 8.3 | O 75%, Ta 16% |
| 222.8 | A | 0.0001 | 0.607 | 4.25 | 2.30 | 0.75 | 7.6 | O 77%, Ta 17% |
| 231.3 | A | 0.0293 | 0.846 | 7.24 | 6.73 | 0.54 | 20.9 | O 73% |
| 240.5 | A | 0.0844 | 0.532 | 7.52 | 8.86 | 0.27 | 25.9 | O 63%, Se 29% |
| 255.4 | A | 0.0051 | 0.542 | 4.02 | 4.21 | 0.68 | 11.2 | O 74% |
| 262.2 | A | 0.224 | 0.909 | 16.4 | 11.1 | 0.20 | 28.4 | O 69%, Se 17% |
| 267.7 | A | 0.0868 | 0.414 | 6.80 | 9.17 | 0.22 | 22.6 | O 82% |
| 275.7 | A | 0.0380 | 0.610 | 5.98 | 6.21 | 0.44 | 14.6 | O 77%, Ta 17% |
| 293.2 | A | 0.0132 | 1.85 | 13.5 | 8.82 | 0.69 | 18.9 | O 83% |
| 297.0 | A | 0.0277 | 0.327 | 3.54 | 4.07 | 0.38 | 8.6 | O 63%, Ta 31% |
| 298.8 | A | 0.0011 | 0.273 | 1.96 | 2.76 | 0.72 | 5.8 | O 86% |
| 313.8 | A | 0.0247 | 0.285 | 3.10 | 3.11 | 0.38 | 6.0 | O 73% |
| 321.6 | A | 0.0117 | 0.0622 | 0.964 | 4.25 | 0.24 | 7.9 | O 67%, Se 23% |
| 323.4 | A | 0 | 2.20 | 15.4 | 12.3 | 0.75 | 22.7 | O 88% |
| 331.9 | A | 0.198 | 1.12 | 16.8 | 12.6 | 0.25 | 22.5 | O 85% |
| 337.5 | A | 0.170 | 1.10 | 15.4 | 16.6 | 0.27 | 28.8 | O 91% |
| 346.6 | A | 0.0108 | 1.02 | 7.63 | 6.08 | 0.67 | 10.2 | O 92%; bends SeO₄ groups |
| 352.7 | A | 0.0322 | 1.13 | 9.38 | 7.02 | 0.57 | 11.4 | O 85% |
| 356.8 | A | 0.0780 | 0.356 | 6.00 | 6.52 | 0.22 | 10.4 | O 86% |
| 373.1 | A | 0.0340 | 0.716 | 6.54 | 6.76 | 0.49 | 10.2 | O 93% |
| 388.8 | A | 0.0669 | 2.12 | 17.8 | 16.3 | 0.55 | 23.1 | O 84% |
| 398.8 | A | 0.0363 | 1.03 | 8.86 | 6.27 | 0.54 | 8.6 | O 79%, Ta 16% |
| 409.0 | A | 0.0021 | 0.410 | 2.97 | 5.40 | 0.71 | 7.1 | O 87% |
| 416.7 | A | 0.454 | 0.509 | 24.0 | 16.5 | 0.07 | 21.2 | O 84% |
| 428.8 | A | 0.0772 | 1.85 | 16.4 | 16.9 | 0.51 | 20.9 | O 83% |
| 429.9 | A | 0.157 | 1.15 | 15.1 | 14.9 | 0.30 | 18.3 | O 87%; bends SeO₃ groups |
| 446.3 | A | 0.111 | 1.45 | 15.2 | 15.5 | 0.40 | 18.1 | O 77%, Se 18% |
| 465.8 | A | 0.567 | 1.29 | 34.5 | 30.2 | 0.13 | 33.2 | O 85%; bends SeO₃ groups |
| 468.2 | A | 0.0013 | 1.89 | 13.3 | 21.3 | 0.74 | 23.3 | O 80%, Se 17%; bends SeO₄ groups |
| 483.1 | A | 0.0648 | 1.65 | 14.5 | 14.6 | 0.52 | 15.3 | O 85%; bends SeO₃ groups |
| 490.8 | A | 0.389 | 0.831 | 23.3 | 46.7 | 0.12 | 47.8 | O 88% |
| 492.8 | A | 2.63 | 1.97 | 132 | 95.9 | 0.05 | 97.7 | O 89%; bends SeO₄ groups |
| 549.4 | A | 0.700 | 2.17 | 46.7 | 36.7 | 0.16 | 32.3 | O 98%; stretches Ta–O |
| 609.8 | A | 0.0709 | 6.74 | 50.4 | 62.6 | 0.67 | 48.1 | O 96%; stretches Ta–O |
| 613.5 | A | 1.51 | 4.73 | 101 | 54.6 | 0.16 | 41.6 | O 95%; stretches Ta–O |
| 639.0 | A | 1.68 | 2.85 | 95.6 | 64.8 | 0.10 | 46.8 | O 96%; stretches Ta–O |
| 664.9 | A | 2.26 | 8.91 | 164 | 92.8 | 0.19 | 63.7 | O 92%; stretches Se–O out of phase |
| 690.4 | A | 0.0005 | 15.1 | 106 | 121 | 0.75 | 79.4 | O 87%; stretches Se–O out of phase |
| 717.1 | A | 0.678 | 13.0 | 121 | 103 | 0.47 | 64.3 | O 88%; stretches Se–O out of phase |
| 738.7 | A | 0.0337 | 11.8 | 83.8 | 45.8 | 0.73 | 27.5 | O 86%; stretches Se–O out of phase |
| 819.6 | A | 0.368 | 20.3 | 159 | 93.8 | 0.62 | 49.4 | O 86%; stretches Se–O out of phase |
| 838.0 | A | 0.0180 | 14.8 | 104 | 71.3 | 0.74 | 36.5 | O 83%, Se 17%; stretches Se–O out of phase |
| 857.8 | A | 1.12 | 22.3 | 206 | 163 | 0.48 | 81.1 | O 88%; stretches Se–O |
| 878.1 | A | 0.0513 | 5.37 | 39.9 | 54.2 | 0.68 | 26.2 | O 93%; stretches Se–O symmetrically |
| 901.5 | A | 5.82 | 6.78 | 309 | 185 | 0.07 | 86.2 | O 97%; stretches Se–O |
| 914.2 | A | 5.08 | 4.35 | 259 | 218 | 0.05 | 100.0 | O 93%; stretches Se–O symmetrically |
| 973.5 | A | 0.822 | 1.42 | 46.9 | 42.4 | 0.10 | 18.0 | O 94%; stretches Ta–O |
| 977.5 | A | 0.0903 | 2.42 | 21.0 | 28.7 | 0.53 | 12.1 | O 96%; stretches Ta–O |
| 993.6 | A | 0.366 | 2.77 | 35.9 | 44.7 | 0.30 | 18.4 | O 91%; stretches Se–O out of phase |
| 1589.0 | A | 3.10 | 4.23 | 169 | 169 | 0.08 | 37.8 | O 100%; stretches O–O |

The Raman tensors are static ones, which hold for a laser well below the crystal's electronic transitions. On its k-mesh, r²SCAN+rVV10 gives a gap of 2.79 eV and a smallest direct gap of 2.80 eV. The HSE06 run for the field gives a gap of 4.18 eV on its own mesh. The laser's 2.33 eV is 0.46 eV below the smallest calculated gap, where the approach to resonance can already strengthen some lines more than others.

These gaps are only a guide to where absorption starts, since semilocal functionals tend to make gaps too small, a k-mesh can miss the band edges, and excitons are left out. The modes' frequencies and symmetries don't depend on the laser, but the strengths are those of scattering far from resonance, and a spectrum measured with this laser may have different ones.

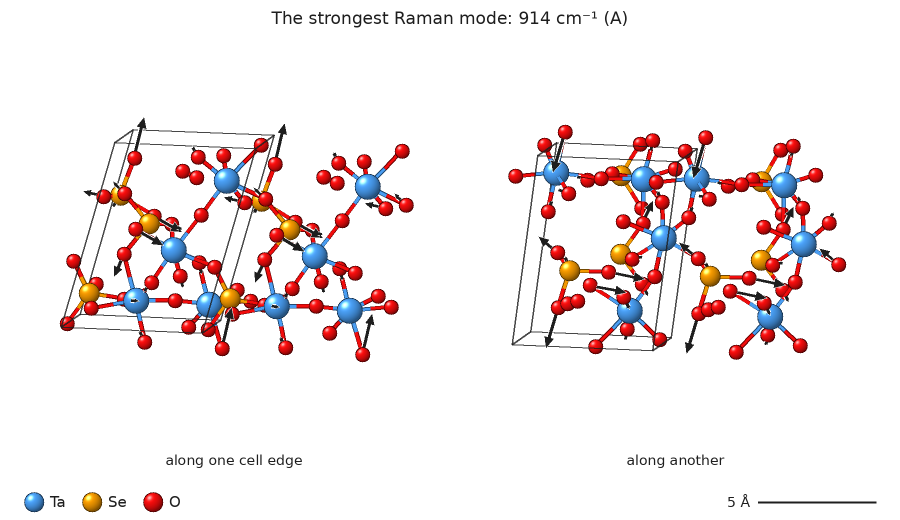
The strongest Raman mode of polymorph S1 of Ta4Se3O19, at 914 cm⁻¹ (A). Its kinetic energy and motion: O 93%; stretches Se–O symmetrically. The arrows give the atoms' displacements, much enlarged and seen along two edges of the cell. Those under 15% of the largest are left out.

With each line a Lorentzian of 6 cm⁻¹, an assumed width, the spectrum's peaks are as follows, in % of the tallest.

| cm⁻¹ | Height |
| --- | --- |
| 56 | 10.4 |
| 68 | 66.1 |
| 81 | 45.7 |
| 88 | 30.8 |
| 96 | 23.3 |
| 114 | 47.7 |
| 128 | 13.8 |
| 142 | 55.7 |
| 144 | 56.6 |
| 154 | 32.2 |
| 168 | 31.9 |
| 174 | 31.5 |
| 179 | 22.7 |
| 194 | 22.4 |
| 204 | 33.7 |
| 212 | 25.9 |
| 222 | 16.4 |
| 231 | 20.3 |
| 240 | 22.8 |
| 256 | 14.9 |
| 262 | 28.0 |
| 267 | 24.8 |
| 276 | 15.5 |
| 294 | 19.3 |
| 314 | 9.0 |
| 323 | 25.3 |
| 332 | 25.0 |
| 337 | 27.8 |
| 346 | 13.5 |
| 353 | 14.7 |
| 373 | 9.5 |
| 389 | 18.9 |
| 399 | 9.6 |
| 410 | 9.6 |
| 417 | 18.9 |
| 429 | 30.2 |
| 446 | 16.0 |
| 466 | 38.9 |
| 492 | 100.0 |
| 550 | 24.5 |
| 610 | 49.7 |
| 639 | 36.3 |
| 665 | 48.5 |
| 690 | 60.0 |
| 717 | 48.7 |
| 739 | 21.7 |
| 820 | 37.7 |
| 838 | 29.6 |
| 858 | 61.4 |
| 878 | 22.3 |
| 902 | 67.9 |
| 914 | 77.2 |
| 974 | 17.3 |
| 994 | 14.4 |
| 1589 | 27.8 |

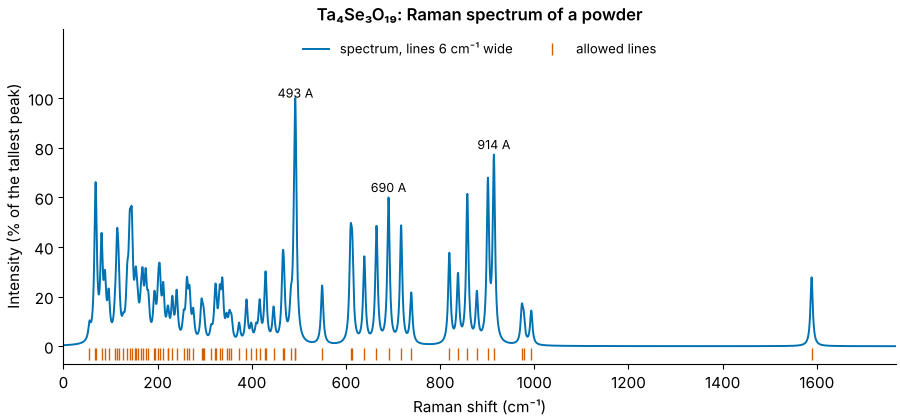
The Stokes Raman spectrum of a powder of polymorph S1 of Ta4Se3O19, for a laser at 532 nm and 300 K, with resonance left out, with an assumed width of 6 cm⁻¹. The ticks mark every real line that symmetry allows.

## Error bars

Strong modes were repeated from a mesh of 4×4×3, which returned:

| cm⁻¹ | Symmetry | Q | At +Q | At −Q |
| --- | --- | --- | --- | --- |
| 901.5 | A | 0.2172 | 3.689084 3.757252 3.849580 -0.138113 -0.077039 0.059976 | 3.711036 3.799799 3.899808 -0.123492 -0.083529 0.070831 |
| 690.4 | A | 0.2661 | 3.702025 3.765858 3.878419 -0.115319 -0.090515 0.069827 | 3.692109 3.785873 3.866718 -0.147878 -0.071810 0.060621 |

For the mode at 901 cm⁻¹ (A), the tensor above, which is averaged over the symmetry, has a summed square of 21.98 Å⁴/amu. Times (8πQ/V)², with V = 354.75 Å³, that is 0.005204 for the change in ε∞. The repeat gives 0.005562, which differs by 7%, rounded up. For the mode at 690 cm⁻¹ (A), the tensor above, which is averaged over the symmetry, has a summed square of 10.05 Å⁴/amu. Times (8πQ/V)², with V = 354.75 Å³, that is 0.003572 for the change in ε∞. The repeat gives 0.003625, which differs by 2%, rounded up. The areas are uncertain by about as much.

The error bars are numerical, and rounded up. They leave out the functional's own error, which is usually the larger, and all effects of temperature.

```
Our DFT code, HSE06 with spin, ε∞ of a frozen mode: 26 atoms (P1 at rest), 3×3×2 k-points, 500 eV, 88 s (median of 150 runs) on one NVIDIA H100 GPU
Our DFT code, HSE06 with spin, ε∞ of a frozen mode, from a finer mesh: 26 atoms (P1 at rest), 4×4×3 k-points, 500 eV, 3.7 min (median of 4 runs) on one NVIDIA H100 GPU
```

## Limits

The polarisability is the static one. Widths are assumed, and overtones and longitudinal lines are left out.
